# Infrared spectrum and reflectivity: Si4SnPbO12, polymorph F1

The nominal charges in Si4SnPbO12 are Si +4, Sn +4, Pb +4 and O -2.

The state of this polymorph that was run is F1-1.

## The lines

A vibration absorbs infrared light if it moves charge. Its dipole p is the sum over the atoms of the Born charge times the mass-weighted eigenvector over the root of the mass. The modes are from r²SCAN+rVV10 and the Born charges from r²SCAN, both in our DFT code. A line's strength, averaged over directions, is 974.88 |p|² in km/mol of cells, with p in e/√amu. For the strongest, at 621 cm⁻¹ (Eu), that is 974.88 × 9.35162 = 9116.7 km/mol, and the cell holds one formula unit.

| cm⁻¹ | µm | Symmetry | Strength (km/mol per formula unit) | Share of all (%) | Share along x, y, z (%) | Kinetic energy and motion |
| --- | --- | --- | --- | --- | --- | --- |
| 141.9 | 70.5 | Eu (⊥ c) | 70.1 | 0.4 | 50 50 0 | Pb 60%, Sn 30% |
| 187.1 | 53.5 | A2u (∥ c) | 479 | 2.8 | 0 0 100 | Pb 54%, O 40% |
| 244.5 | 40.9 | Eu (⊥ c) | 886 | 5.1 | 50 50 0 | Sn 47%, O 32% |
| 245.4 | 40.7 | A2u (∥ c) | 333 | 1.9 | 0 0 100 | Sn 72%, O 18% |
| 313.5 | 31.9 | Eu (⊥ c) | 9.98 | 0.1 | 50 50 0 | O 96% |
| 450.7 | 22.2 | Eu (⊥ c) | 782 | 4.5 | 50 50 0 | O 80%, Si 19% |
| 464.5 | 21.5 | A2u (∥ c) | 115 | 0.7 | 0 0 100 | O 85% |
| 488.3 | 20.5 | A2u (∥ c) | 27.6 | 0.2 | 0 0 100 | O 93% |
| 535.9 | 18.7 | Eu (⊥ c) | 156 | 0.9 | 50 50 0 | O 99%; stretches Si–O |
| 605.1 | 16.5 | Eu (⊥ c) | 22.5 | 0.1 | 50 50 0 | Si 91% |
| 620.6 | 16.1 | Eu (⊥ c) | 9117 | 52.4 | 50 50 0 | O 59%, Si 40%; stretches Si–O |
| 668.2 | 15.0 | Eu (⊥ c) | 913 | 5.2 | 50 50 0 | O 93%; stretches Si–O |
| 714.2 | 14.0 | A2u (∥ c) | 4472 | 25.7 | 0 0 100 | Si 64%, O 35%; stretches Si–O |
| 814.5 | 12.3 | A2u (∥ c) | 1.54 | 0.0 | 0 0 100 | O 97% |
| 823.5 | 12.1 | Eu (⊥ c) | 26.3 | 0.2 | 50 50 0 | O 95%; stretches Si–O |

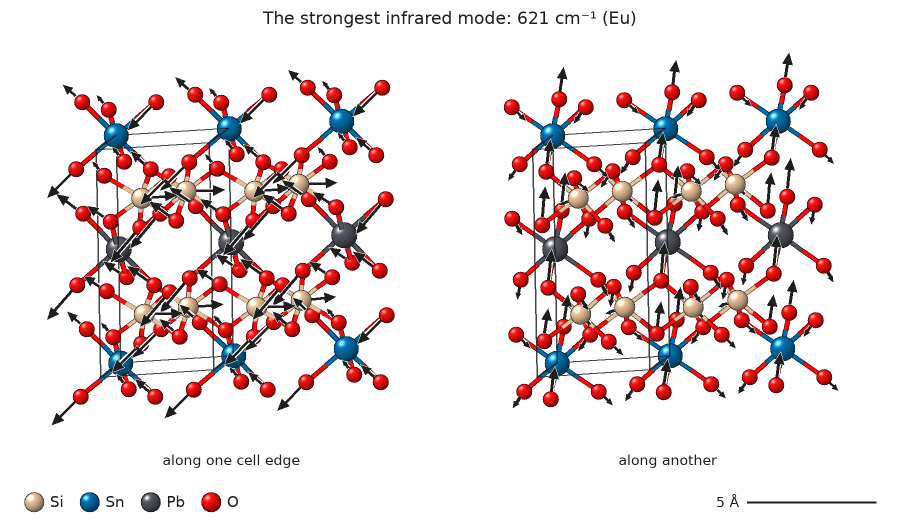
The strongest infrared mode of polymorph F1 of Si4SnPbO12, at 621 cm⁻¹ (Eu). Its kinetic energy and motion: O 59%, Si 40%; stretches Si–O. One of its partners is drawn. The arrows give the atoms' displacements, much enlarged and seen along two edges of the cell. Those under 15% of the largest are left out.

## The spectrum

A line's oscillator tensor is S(αβ) = 4π(e²/4πε₀) p(α) p(β)/V, with e²/4πε₀ = 14.400 eV Å and V = 167.99 Å³, times 521.47² to put it in cm⁻². With ε∞, from the permittivity's run, in the last row:

| cm⁻¹ | S xx | yy | zz | yz | xz | xy |
| --- | --- | --- | --- | --- | --- | --- |
| 141.9 | 10528 | 10528 | 0 | 0 | 0 | 0 |
| 187.1 | 0 | 0 | 144057 | 0 | 0 | 0 |
| 244.5 | 133091 | 133091 | 0 | 0 | 0 | 0 |
| 245.4 | 0 | 0 | 99925 | 0 | 0 | 0 |
| 313.5 | 1499 | 1499 | 0 | 0 | 0 | 0 |
| 450.7 | 117487 | 117487 | 0 | 0 | 0 | 0 |
| 464.5 | 0 | 0 | 34698 | 0 | 0 | 0 |
| 488.3 | 0 | 0 | 8298 | 0 | 0 | 0 |
| 535.9 | 23487 | 23487 | 0 | 0 | 0 | 0 |
| 605.1 | 3376 | 3376 | 0 | 0 | 0 | 0 |
| 620.6 | 1369581 | 1369581 | 0 | 0 | 0 | 0 |
| 668.2 | 137205 | 137205 | 0 | 0 | 0 | 0 |
| 714.2 | 0 | 0 | 1343620 | 0 | 0 | 0 |
| 814.5 | 0 | 0 | 464 | 0 | 0 | 0 |
| 823.5 | 3945 | 3945 | 0 | 0 | 0 | 0 |
| ε∞ | 3.983 | 3.983 | 4.203 | 0.000 | 0.000 | 0.000 |

Each line is a damped oscillator, which adds S/(ω₀² − ω² − iγω) to ε∞. A harmonic calculation gives no γ, so for drawing and tabulating the curves it is set to 3 cm⁻¹ plus 2% of ω₀, which is a setting and not a result. The peaks' heights rest on that, and their areas don't. With the complex index N = √ε, the reflectivity at normal incidence is |(N − 1)/(N + 1)|² and the absorption coefficient is 4πω Im N, with ω in cm⁻¹. Where a line is strong enough for its longitudinal frequency to lie well above it compared with the damping, the real part of the permittivity along its polarisation is negative over much of the range between the two, so light of that polarisation is strongly reflected there (a reststrahlen band), with a peak reflectivity that depends on the assumed damping.

| cm⁻¹ | ε xx (real, imaginary) | ε yy (real, imaginary) | ε zz (real, imaginary) | Reflectivity along x, y, z (%) | Mean absorption (cm⁻¹) |
| --- | --- | --- | --- | --- | --- |
| 10 | 11.29, 0.01 | 11.29, 0.01 | 12.82, 0.01 | 29.3 29.3 31.7 | 0.145 |
| 20 | 11.32, 0.01 | 11.32, 0.01 | 12.87, 0.02 | 29.3 29.3 31.8 | 0.588 |
| 30 | 11.36, 0.02 | 11.36, 0.02 | 12.95, 0.03 | 29.4 29.4 31.9 | 1.35 |
| 40 | 11.41, 0.03 | 11.41, 0.03 | 13.06, 0.05 | 29.5 29.5 32.1 | 2.47 |
| 50 | 11.49, 0.04 | 11.49, 0.04 | 13.21, 0.06 | 29.6 29.6 32.3 | 4.02 |
| 60 | 11.59, 0.05 | 11.59, 0.05 | 13.41, 0.08 | 29.8 29.8 32.6 | 6.09 |
| 70 | 11.72, 0.06 | 11.72, 0.06 | 13.66, 0.10 | 30.0 30.0 33.0 | 8.85 |
| 80 | 11.88, 0.07 | 11.88, 0.07 | 13.97, 0.13 | 30.3 30.3 33.4 | 12.6 |
| 90 | 12.09, 0.09 | 12.09, 0.09 | 14.35, 0.16 | 30.6 30.6 33.9 | 17.7 |
| 100 | 12.38, 0.12 | 12.38, 0.12 | 14.84, 0.20 | 31.1 31.1 34.6 | 25.3 |
| 110 | 12.80, 0.18 | 12.80, 0.18 | 15.47, 0.25 | 31.7 31.7 35.4 | 37.7 |
| 120 | 13.48, 0.31 | 13.48, 0.31 | 16.29, 0.33 | 32.7 32.7 36.3 | 62.8 |
| 130 | 14.96, 0.82 | 14.96, 0.82 | 17.39, 0.45 | 34.8 34.8 37.6 | 146 |
| 140 | 18.04, 9.10 | 18.04, 9.10 | 18.94, 0.65 | 41.6 41.6 39.2 | 1264 |
| 150 | 8.51, 1.60 | 8.51, 1.60 | 21.28, 1.03 | 24.5 24.5 41.5 | 413 |
| 160 | 10.92, 0.50 | 10.92, 0.50 | 25.22, 1.86 | 28.7 28.7 44.7 | 226 |
| 170 | 12.07, 0.36 | 12.07, 0.36 | 33.25, 4.45 | 30.6 30.6 49.9 | 348 |
| 180 | 13.01, 0.37 | 13.01, 0.37 | 56.42, 21.55 | 32.0 32.0 60.1 | 1140 |
| 190 | 14.02, 0.45 | 14.02, 0.45 | -44.26, 64.59 | 33.5 33.5 81.2 | 6325 |
| 200 | 15.30, 0.62 | 15.30, 0.62 | -14.61, 7.63 | 35.2 35.2 80.1 | 3435 |
| 210 | 17.18, 0.96 | 17.18, 0.96 | -1.98, 3.06 | 37.4 37.4 43.6 | 1680 |
| 220 | 20.36, 1.82 | 20.36, 1.82 | 5.02, 2.42 | 40.7 40.7 17.6 | 855 |
| 230 | 27.15, 4.85 | 27.15, 4.85 | 12.26, 3.91 | 46.4 46.4 32.3 | 1424 |
| 240 | 44.00, 30.30 | 44.00, 30.30 | 26.08, 18.50 | 59.2 59.2 50.7 | 6091 |
| 250 | -22.73, 23.34 | -22.73, 23.34 | -22.77, 22.17 | 76.7 76.7 77.1 | 16483 |
| 260 | -6.45, 4.27 | -6.45, 4.27 | -9.46, 3.78 | 69.0 69.0 80.5 | 9214 |
| 270 | -0.26, 1.70 | -0.26, 1.70 | -3.89, 1.51 | 22.8 22.8 74.6 | 4523 |
| 280 | 2.74, 0.95 | 2.74, 0.95 | -1.11, 0.85 | 7.4 7.4 52.0 | 1975 |
| 290 | 4.54, 0.64 | 4.54, 0.64 | 0.60, 0.56 | 13.3 13.3 3.9 | 767 |
| 300 | 5.82, 0.51 | 5.82, 0.51 | 1.78, 0.41 | 17.2 17.2 2.6 | 460 |
| 310 | 6.82, 0.70 | 6.82, 0.70 | 2.67, 0.32 | 20.1 20.1 6.0 | 477 |
| 320 | 7.06, 0.50 | 7.06, 0.50 | 3.37, 0.27 | 20.6 20.6 8.8 | 349 |
| 330 | 7.79, 0.34 | 7.79, 0.34 | 3.95, 0.23 | 22.4 22.4 11.0 | 247 |
| 340 | 8.40, 0.30 | 8.40, 0.30 | 4.44, 0.21 | 23.7 23.7 12.7 | 219 |
| 350 | 8.96, 0.30 | 8.96, 0.30 | 4.87, 0.19 | 24.9 24.9 14.2 | 209 |
| 360 | 9.49, 0.31 | 9.49, 0.31 | 5.25, 0.18 | 26.0 26.0 15.4 | 210 |
| 370 | 10.03, 0.33 | 10.03, 0.33 | 5.61, 0.18 | 27.1 27.1 16.5 | 219 |
| 380 | 10.61, 0.37 | 10.61, 0.37 | 5.95, 0.18 | 28.1 28.1 17.5 | 237 |
| 390 | 11.26, 0.43 | 11.26, 0.43 | 6.28, 0.18 | 29.3 29.3 18.5 | 268 |
| 400 | 12.02, 0.53 | 12.02, 0.53 | 6.61, 0.19 | 30.5 30.5 19.4 | 320 |
| 410 | 12.98, 0.71 | 12.98, 0.71 | 6.96, 0.22 | 32.0 32.0 20.3 | 408 |
| 420 | 14.31, 1.07 | 14.31, 1.07 | 7.35, 0.26 | 33.9 33.9 21.3 | 579 |
| 430 | 16.43, 1.98 | 16.43, 1.98 | 7.82, 0.34 | 36.7 36.7 22.4 | 988 |
| 440 | 20.32, 5.58 | 20.32, 5.58 | 8.45, 0.52 | 41.6 41.6 23.9 | 2424 |
| 450 | 13.68, 21.82 | 13.68, 21.82 | 9.46, 1.11 | 50.2 50.2 26.1 | 9603 |
| 460 | 2.13, 6.70 | 2.13, 6.70 | 10.46, 4.19 | 30.4 30.4 30.1 | 7254 |
| 470 | 6.41, 2.34 | 6.41, 2.34 | 4.89, 3.66 | 20.7 20.7 20.5 | 3331 |
| 480 | 8.93, 1.38 | 8.93, 1.38 | 6.29, 1.49 | 25.2 25.2 19.3 | 1519 |
| 490 | 10.70, 1.10 | 10.70, 1.10 | 6.25, 1.75 | 28.4 28.4 19.5 | 1400 |
| 500 | 12.21, 1.05 | 12.21, 1.05 | 6.64, 0.67 | 30.9 30.9 19.6 | 903 |
| 510 | 13.73, 1.16 | 13.73, 1.16 | 7.31, 0.42 | 33.2 33.2 21.2 | 838 |
| 520 | 15.46, 1.55 | 15.46, 1.55 | 7.84, 0.35 | 35.5 35.5 22.5 | 993 |
| 530 | 17.37, 3.05 | 17.37, 3.05 | 8.30, 0.33 | 38.0 38.0 23.5 | 1746 |
| 540 | 16.12, 3.80 | 16.12, 3.80 | 8.74, 0.34 | 37.0 37.0 24.5 | 2258 |
| 550 | 18.40, 2.45 | 18.40, 2.45 | 9.19, 0.36 | 38.9 38.9 25.4 | 1447 |
| 560 | 21.52, 2.67 | 21.52, 2.67 | 9.65, 0.39 | 41.9 41.9 26.3 | 1495 |
| 570 | 25.37, 3.54 | 25.37, 3.54 | 10.15, 0.43 | 45.0 45.0 27.3 | 1834 |
| 580 | 30.68, 5.26 | 30.68, 5.26 | 10.70, 0.48 | 48.6 48.6 28.3 | 2478 |
| 590 | 38.75, 8.89 | 38.75, 8.89 | 11.32, 0.55 | 53.0 53.0 29.4 | 3708 |
| 600 | 52.23, 18.21 | 52.23, 18.21 | 12.03, 0.64 | 58.7 58.7 30.6 | 6474 |
| 610 | 73.39, 50.60 | 73.39, 50.60 | 12.86, 0.76 | 66.7 66.7 31.8 | 14613 |
| 620 | 15.10, 143.05 | 15.10, 143.05 | 13.84, 0.93 | 78.1 78.1 33.3 | 41997 |
| 630 | -63.91, 57.57 | -63.91, 57.57 | 15.03, 1.15 | 85.8 85.8 34.9 | 46088 |
| 640 | -41.91, 20.40 | -41.91, 20.40 | 16.52, 1.47 | 87.9 87.9 36.7 | 36157 |
| 650 | -26.56, 11.31 | -26.56, 11.31 | 18.44, 1.95 | 86.6 86.6 38.9 | 29286 |
| 660 | -16.81, 11.55 | -16.81, 11.55 | 21.01, 2.71 | 77.7 77.7 41.4 | 24664 |
| 670 | -20.52, 15.38 | -20.52, 15.38 | 24.61, 4.03 | 78.5 78.5 44.5 | 28100 |
| 680 | -20.17, 6.46 | -20.17, 6.46 | 30.01, 6.56 | 88.0 88.0 48.4 | 27601 |
| 690 | -15.83, 3.31 | -15.83, 3.31 | 38.67, 12.37 | 90.8 90.8 53.5 | 25960 |
| 700 | -12.76, 2.13 | -12.76, 2.13 | 52.59, 29.58 | 91.8 91.8 60.6 | 26789 |
| 710 | -10.55, 1.54 | -10.55, 1.54 | 46.65, 88.47 | 92.2 92.2 71.0 | 34729 |
| 720 | -8.87, 1.18 | -8.87, 1.18 | -46.33, 74.64 | 92.4 92.4 81.4 | 42704 |
| 730 | -7.54, 0.94 | -7.54, 0.94 | -41.53, 24.95 | 92.4 92.4 86.0 | 37334 |
| 740 | -6.46, 0.77 | -6.46, 0.77 | -28.49, 10.95 | 92.3 92.3 88.0 | 32621 |
| 750 | -5.56, 0.64 | -5.56, 0.64 | -20.55, 5.98 | 92.0 92.0 89.0 | 29224 |
| 760 | -4.79, 0.55 | -4.79, 0.55 | -15.54, 3.74 | 91.7 91.7 89.5 | 26604 |
| 770 | -4.14, 0.48 | -4.14, 0.48 | -12.17, 2.55 | 91.3 91.3 89.7 | 24452 |
| 780 | -3.56, 0.42 | -3.56, 0.42 | -9.75, 1.85 | 90.8 90.8 89.8 | 22598 |
| 790 | -3.05, 0.38 | -3.05, 0.38 | -7.93, 1.40 | 89.9 89.9 89.6 | 20939 |
| 800 | -2.59, 0.35 | -2.59, 0.35 | -6.52, 1.10 | 88.5 88.5 89.3 | 19403 |
| 810 | -2.17, 0.37 | -2.17, 0.37 | -5.40, 0.90 | 85.6 85.6 88.7 | 17946 |
| 820 | -1.86, 0.47 | -1.86, 0.47 | -4.51, 0.75 | 78.9 78.9 88.2 | 16760 |
| 830 | -1.73, 0.40 | -1.73, 0.40 | -3.75, 0.61 | 80.4 80.4 87.7 | 15969 |
| 840 | -1.44, 0.27 | -1.44, 0.27 | -3.10, 0.52 | 83.2 83.2 86.8 | 14701 |
| 850 | -1.15, 0.22 | -1.15, 0.22 | -2.55, 0.44 | 82.8 82.8 85.7 | 13378 |
| 860 | -0.89, 0.19 | -0.89, 0.19 | -2.07, 0.38 | 81.0 81.0 84.2 | 12053 |
| 870 | -0.66, 0.17 | -0.66, 0.17 | -1.65, 0.34 | 78.0 78.0 82.3 | 10686 |
| 880 | -0.45, 0.16 | -0.45, 0.16 | -1.28, 0.30 | 73.4 73.4 79.8 | 9227 |
| 890 | -0.26, 0.14 | -0.26, 0.14 | -0.95, 0.26 | 65.6 65.6 76.3 | 7603 |
| 900 | -0.08, 0.13 | -0.08, 0.13 | -0.66, 0.24 | 50.4 50.4 71.2 | 5701 |
| 910 | 0.08, 0.12 | 0.08, 0.12 | -0.40, 0.21 | 25.8 25.8 63.2 | 3843 |
| 920 | 0.24, 0.11 | 0.24, 0.11 | -0.16, 0.19 | 11.7 11.7 49.1 | 2610 |
| 930 | 0.38, 0.10 | 0.38, 0.10 | 0.06, 0.18 | 5.7 5.7 26.0 | 1638 |
| 940 | 0.51, 0.10 | 0.51, 0.10 | 0.26, 0.16 | 2.8 2.8 10.5 | 1134 |
| 950 | 0.64, 0.09 | 0.64, 0.09 | 0.44, 0.15 | 1.3 1.3 4.3 | 892 |
| 960 | 0.75, 0.09 | 0.75, 0.09 | 0.60, 0.13 | 0.6 0.6 1.7 | 746 |
| 970 | 0.86, 0.08 | 0.86, 0.08 | 0.76, 0.12 | 0.2 0.2 0.6 | 644 |
| 980 | 0.97, 0.08 | 0.97, 0.08 | 0.90, 0.12 | 0.0 0.0 0.2 | 567 |
| 990 | 1.06, 0.07 | 1.06, 0.07 | 1.03, 0.11 | 0.1 0.1 0.1 | 508 |
| 1000 | 1.16, 0.07 | 1.16, 0.07 | 1.15, 0.10 | 0.2 0.2 0.2 | 459 |
| 1010 | 1.25, 0.06 | 1.25, 0.06 | 1.27, 0.09 | 0.3 0.3 0.4 | 419 |
| 1020 | 1.33, 0.06 | 1.33, 0.06 | 1.37, 0.09 | 0.5 0.5 0.7 | 385 |
| 1030 | 1.41, 0.06 | 1.41, 0.06 | 1.47, 0.08 | 0.7 0.7 1.0 | 355 |
| 1040 | 1.48, 0.06 | 1.48, 0.06 | 1.57, 0.08 | 1.0 1.0 1.3 | 330 |
| 1050 | 1.55, 0.05 | 1.55, 0.05 | 1.66, 0.07 | 1.2 1.2 1.6 | 308 |
| 1060 | 1.62, 0.05 | 1.62, 0.05 | 1.74, 0.07 | 1.5 1.5 1.9 | 288 |
| 1070 | 1.69, 0.05 | 1.69, 0.05 | 1.82, 0.06 | 1.7 1.7 2.2 | 271 |

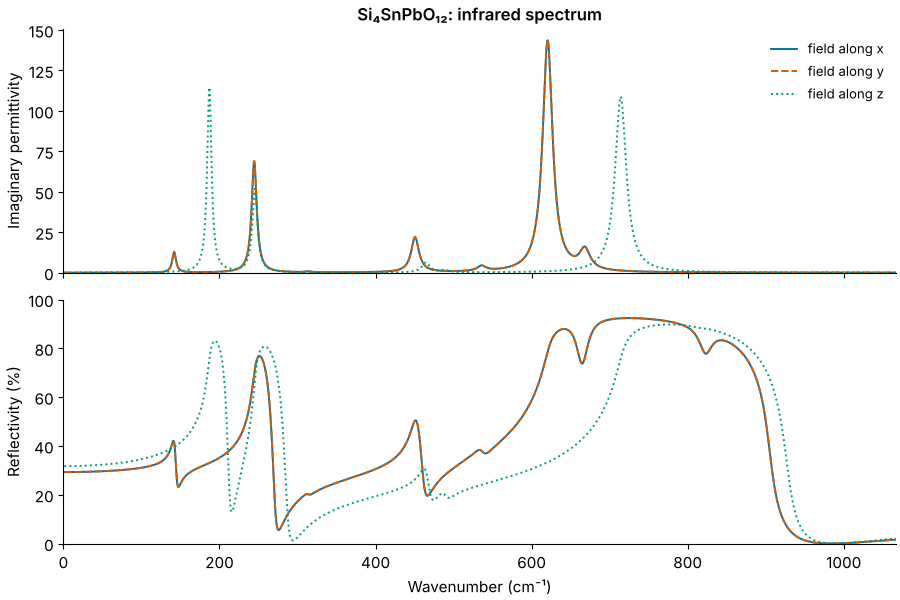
The imaginary permittivity (top) and the reflectivity at normal incidence (bottom) of polymorph F1 of Si4SnPbO12, for light polarised along each Cartesian axis. Each line has an assumed width of 3 cm⁻¹ plus 2% of its frequency.

Without damping, the widest bands of negative permittivity are 668–822 cm⁻¹ along x and y; 714–927 cm⁻¹ along z.

## Error bars

The whole strength is 17412 ± 2 km/mol per formula unit. Worked out again, it changes by 1.5 with the Born charges raised by the program's estimate of their error. With the field's response in HSE06 instead it is 17580 km/mol per formula unit, which the error bar leaves out.

The error bars are numerical, and rounded up. They leave out the functional's own error, which is usually the larger, and all effects of temperature.

## Limits

Widths are assumed. Overtones, combinations, free carriers and the shifts that a powder's grains cause are left out.
